# The orderings of Na2Li2TiSiF12 on framework F3

The nominal charges in Na2Li2TiSiF12 are Na +1, Li +1, Ti +4, Si +4 and F -1. This lists ways in which its elements can be arranged on one framework, each relaxed, atoms and cell together. These energies come from a learned interatomic potential, not from DFT, and are for static structures at zero pressure.

Framework F3 was taken from state S18. In its cell of 54 atoms, Si and Ti share sites, which gives 20 arrangements. With the shared sites taken as alike it has space group P312, and 12 symmetry operations map the cell on itself. Symmetry leaves 3 distinct ones, and all were relaxed.

The mean cell, in Å and degrees: a 8.647, b 9.623, c 9.895, α 60.9, β 115.9, γ 90.0
Its other atoms, in fractional coordinates:
Na 0.999 0.917 0.666
Na 0.666 0.252 0.999
Na 0.332 0.585 0.333
Na 0.999 0.419 0.666
Na 0.666 0.751 0.999
Na 0.333 0.084 0.333
Li 0.333 0.001 0.000
Li 0.999 0.335 0.332
Li 0.665 0.668 0.666
Li 0.332 0.502 0.999
Li 0.999 0.835 0.333
Li 0.666 0.168 0.666
F 0.243 0.010 0.772
F 0.195 0.852 0.089
F 0.561 0.828 0.139
F 0.422 0.675 0.860
F 0.470 0.493 0.226
F 0.104 0.650 0.910
F 0.909 0.345 0.104
F 0.861 0.185 0.422
F 0.226 0.161 0.470
F 0.088 0.008 0.195
F 0.138 0.824 0.561
F 0.770 0.983 0.244
F 0.577 0.678 0.437
F 0.526 0.520 0.755
F 0.894 0.495 0.805
F 0.755 0.342 0.528
F 0.804 0.159 0.894
F 0.439 0.318 0.577
F 0.243 0.512 0.771
F 0.193 0.353 0.089
F 0.559 0.328 0.137
F 0.422 0.175 0.862
F 0.471 0.991 0.228
F 0.105 0.151 0.910
F 0.910 0.844 0.106
F 0.860 0.686 0.422
F 0.228 0.661 0.472
F 0.088 0.509 0.194
F 0.137 0.326 0.560
F 0.772 0.484 0.243
F 0.576 0.177 0.439
F 0.528 0.019 0.756
F 0.893 0.995 0.804
F 0.755 0.842 0.527
F 0.805 0.658 0.894
F 0.437 0.817 0.577
The shared sites:
1 0.999 0.001 0.000
2 0.666 0.335 0.333
3 0.332 0.668 0.666
4 0.999 0.502 0.999
5 0.666 0.835 0.333
6 0.332 0.168 0.666

Each line gives the elements on the shared sites in that order, the space group before relaxing if it isn't P1, the number of arrangements that symmetry makes the same as this one, the relaxed volume in Å³/atom, and the energy in meV per atom above the lowest state of Na2Li2TiSiF12 that the search found. 

Si Si Si Ti Ti Ti, C2, ×2, 11.55, +2.9
Si Ti Si Si Ti Ti, ×12, 11.54, +2.2
Si Si Ti Ti Ti Si, C2, ×6, 11.55, +2.7

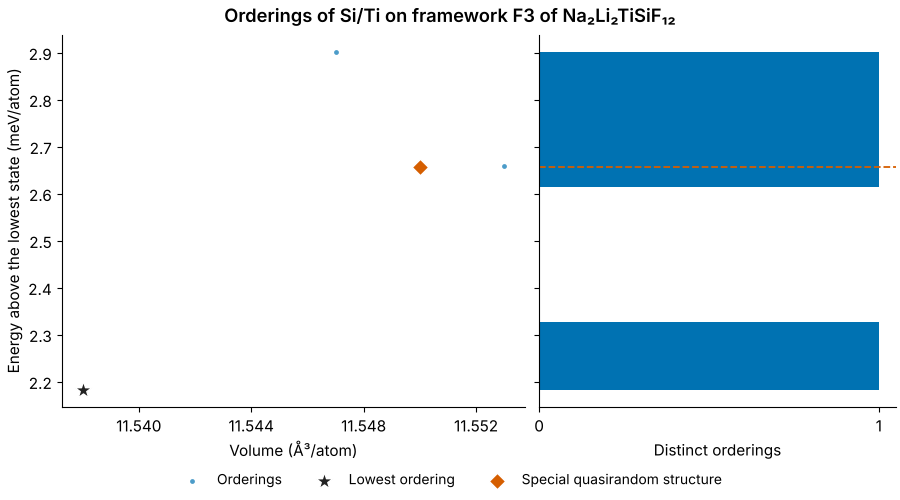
The 3 distinct orderings of Si/Ti in the 54-atom cell of framework F3 lie from +2.2 to +2.9 meV/atom once relaxed. The special quasirandom structure lies at +2.7. The mean over all arrangements is +2.4.
